# The orderings of K8MnZn2Co2Cu2PtF24 on framework F3

The nominal charges in K8MnZn2Co2Cu2PtF24 are K +1, Mn +2, Zn +2, Co +2, Cu +2, Pt +2 and F -1. This lists ways in which its elements can be arranged on one framework, each relaxed, atoms and cell together. These energies come from a learned interatomic potential, not from DFT, and are for static structures at zero pressure.

Framework F3 was taken from state S289. In its cell of 40 atoms, Mn, Co, Cu, Zn and Pt share sites, which gives 5040 arrangements. With the shared sites taken as alike it has space group I4/mcm, and 64 symmetry operations map the cell on itself. Symmetry leaves 171 distinct ones, and all were relaxed.

The mean cell, in Å and degrees: a 8.094, b 8.101, c 10.105, α 113.6, β 113.6, γ 90.0
Its other atoms, in fractional coordinates:
K 0.749 0.751 0.998
K 0.001 0.000 0.498
K 0.750 0.248 0.998
K 0.000 0.501 0.498
K 0.249 0.752 0.998
K 0.499 0.999 0.498
K 0.250 0.249 0.998
K 0.498 0.500 0.498
F 0.253 0.253 0.504
F 0.996 0.996 0.990
F 0.131 0.900 0.748
F 0.650 0.874 0.250
F 0.399 0.120 0.748
F 0.880 0.151 0.249
F 0.245 0.745 0.488
F 0.002 0.502 0.002
F 0.122 0.351 0.748
F 0.602 0.378 0.250
F 0.349 0.629 0.747
F 0.870 0.598 0.246
F 0.748 0.248 0.494
F 0.505 0.005 0.008
F 0.619 0.850 0.748
F 0.097 0.880 0.246
F 0.850 0.126 0.748
F 0.370 0.101 0.250
F 0.754 0.754 0.506
F 0.496 0.497 0.991
F 0.627 0.399 0.749
F 0.150 0.368 0.246
F 0.899 0.624 0.748
F 0.377 0.650 0.247
The shared sites:
1 0.874 0.375 0.748
2 0.626 0.126 0.250
3 0.875 0.875 0.748
4 0.124 0.125 0.247
5 0.625 0.625 0.249
6 0.374 0.375 0.748
7 0.124 0.624 0.246
8 0.375 0.875 0.748

Each line gives the elements on the shared sites in that order, the space group before relaxing if it isn't P1, the number of arrangements that symmetry makes the same as this one, the relaxed volume in Å³/atom, and the energy in meV per atom above the lowest state of K8MnZn2Co2Cu2PtF24 that the search found. These are the 100 lowest of the 171, in no order.

Zn Co Pt Cu Zn Cu Co Mn, C2, ×32, 13.61, +16.5
Mn Zn Pt Cu Co Co Cu Zn, C2, ×32, 13.61, +15.7
Cu Zn Pt Co Co Mn Cu Zn, C2, ×32, 13.60, +14.2
Co Mn Pt Cu Zn Zn Co Cu, C2, ×32, 13.60, +16.4
Co Zn Co Cu Cu Pt Zn Mn, C2/m, ×16, 13.60, +15.1
Cu Mn Pt Co Cu Zn Co Zn, C2, ×32, 13.61, +16.4
Mn Cu Zn Co Zn Pt Co Cu, C2, ×32, 13.60, +15.5
Cu Pt Zn Co Cu Zn Mn Co, C2, ×32, 13.56, +14.6
Mn Zn Zn Co Pt Co Cu Cu, C2, ×32, 13.62, +16.5
Zn Mn Zn Cu Co Cu Pt Co, C2, ×32, 13.59, +13.6
Zn Co Mn Pt Cu Co Cu Zn, C2, ×32, 13.64, +15.9
Cu Mn Pt Cu Zn Zn Co Co, C2, ×32, 13.60, +16.4
Zn Co Pt Co Cu Mn Zn Cu, C2, ×32, 13.58, +14.8
Zn Co Pt Cu Zn Co Cu Mn, C2, ×32, 13.60, +15.9
Zn Cu Mn Zn Cu Co Co Pt, C2, ×32, 13.59, +15.6
Cu Co Cu Mn Co Zn Pt Zn, C2, ×32, 13.60, +15.4
Pt Co Zn Mn Zn Cu Cu Co, C2, ×32, 13.63, +15.6
Cu Pt Cu Mn Co Co Zn Zn, C2, ×32, 13.60, +16.1
Zn Co Mn Zn Cu Co Cu Pt, C2, ×32, 13.59, +15.6
Mn Zn Zn Co Pt Cu Co Cu, C2, ×32, 13.61, +14.1
Zn Cu Pt Cu Zn Co Co Mn, C2, ×32, 13.61, +15.9
Cu Cu Zn Co Pt Zn Co Mn, C2, ×32, 13.62, +16.3
Co Cu Pt Zn Co Mn Zn Cu, C2, ×32, 13.59, +13.6
Co Mn Pt Cu Zn Co Zn Cu, C2, ×32, 13.63, +14.0
Co Zn Pt Zn Mn Co Cu Cu, C2, ×32, 13.62, +16.4
Cu Co Pt Zn Mn Co Zn Cu, C2, ×32, 13.60, +16.5
Cu Mn Pt Co Cu Co Zn Zn, C2, ×32, 13.60, +16.4
Cu Co Zn Mn Zn Pt Co Cu, I4, ×16, 13.62, +16.3
Cu Zn Co Mn Co Zn Pt Cu, C2, ×32, 13.61, +15.6
Mn Zn Pt Zn Co Co Cu Cu, C2, ×32, 13.60, +14.9
Cu Co Pt Zn Cu Zn Co Mn, C2, ×32, 13.58, +16.1
Cu Pt Co Mn Cu Zn Zn Co, C2, ×32, 13.58, +16.2
Mn Zn Cu Co Pt Zn Cu Co, C2, ×32, 13.62, +15.8
Mn Co Co Cu Cu Zn Zn Pt, C2, ×32, 13.71, +4.4
Cu Zn Zn Co Co Pt Mn Cu, I-4, ×16, 13.62, +16.0
Co Pt Co Mn Cu Zn Zn Cu, C2, ×32, 13.58, +16.2
Cu Cu Mn Zn Zn Co Co Pt, C2, ×32, 13.60, +16.3
Zn Zn Pt Cu Co Mn Cu Co, C2, ×32, 13.61, +14.7
Mn Cu Zn Co Co Zn Cu Pt, I4/m, ×8, 13.67, +9.1
Co Cu Zn Cu Zn Mn Pt Co, C2, ×32, 13.64, +16.2
Co Cu Zn Mn Pt Zn Co Cu, C2, ×32, 13.60, +13.7
Cu Co Zn Zn Co Pt Cu Mn, C2, ×32, 13.60, +15.5
Zn Pt Zn Mn Co Cu Co Cu, C2, ×32, 13.60, +15.4
Mn Cu Zn Cu Pt Co Zn Co, C2, ×32, 13.65, +14.6
Mn Cu Zn Co Co Cu Zn Pt, C2, ×32, 13.57, +15.0
Zn Cu Zn Cu Co Pt Co Mn, C2, ×32, 13.61, +16.2
Co Zn Pt Cu Co Zn Mn Cu, C2, ×32, 13.60, +16.4
Cu Co Pt Cu Zn Mn Zn Co, C2, ×32, 13.56, +14.3
Pt Co Mn Zn Cu Cu Co Zn, C2, ×32, 13.61, +15.6
Pt Co Zn Cu Co Cu Zn Mn, C2, ×32, 13.60, +14.1
Zn Cu Zn Cu Co Mn Pt Co, C2, ×32, 13.63, +16.0
Pt Cu Zn Mn Cu Zn Co Co, C2, ×32, 13.62, +14.4
Zn Cu Zn Mn Pt Co Cu Co, C2, ×32, 13.58, +12.6
Pt Zn Cu Co Co Cu Zn Mn, I4/m, ×8, 13.58, +12.9
Zn Co Pt Mn Zn Cu Co Cu, C2, ×32, 13.64, +15.9
Cu Pt Zn Co Co Zn Mn Cu, I4/m, ×8, 13.60, +13.1
Cu Co Pt Co Cu Mn Zn Zn, C2, ×32, 13.58, +14.7
Co Co Pt Cu Zn Mn Zn Cu, C2, ×32, 13.56, +14.3
Cu Zn Zn Co Pt Cu Co Mn, C2, ×32, 13.61, +14.1
Mn Pt Zn Cu Zn Co Cu Co, C2, ×32, 13.65, +15.9
Mn Co Pt Cu Cu Co Zn Zn, C2, ×32, 13.61, +15.4
Zn Co Zn Cu Mn Co Pt Cu, C2, ×32, 13.57, +15.6
Zn Co Zn Cu Cu Pt Co Mn, C2/m, ×16, 13.60, +15.7
Co Co Cu Cu Zn Pt Zn Mn, C2, ×32, 13.60, +15.9
Mn Cu Zn Co Pt Co Zn Cu, C2, ×32, 13.63, +16.4
Co Co Zn Cu Mn Cu Pt Zn, C2, ×32, 13.59, +14.9
Zn Cu Co Mn Cu Zn Pt Co, C2, ×32, 13.61, +14.1
Co Mn Pt Zn Co Cu Zn Cu, C2, ×32, 13.63, +16.0
Co Cu Pt Zn Cu Mn Zn Co, C2, ×32, 13.60, +14.3
Zn Mn Pt Co Cu Zn Co Cu, C2, ×32, 13.61, +16.5
Co Zn Zn Mn Pt Cu Co Cu, C2, ×32, 13.58, +13.3
Cu Mn Pt Co Zn Zn Co Cu, C2, ×32, 13.63, +16.0
Mn Zn Zn Cu Pt Co Cu Co, C2, ×32, 13.65, +14.6
Mn Co Cu Co Zn Pt Zn Cu, C2, ×32, 13.61, +14.1
Pt Zn Cu Mn Co Zn Cu Co, C2, ×32, 13.64, +14.5
Zn Pt Zn Cu Co Co Cu Mn, C2, ×32, 13.64, +15.7
Mn Cu Zn Cu Zn Pt Co Co, C2, ×32, 13.60, +16.1
Mn Co Pt Zn Cu Co Zn Cu, C2, ×32, 13.57, +15.6
Zn Cu Co Pt Cu Co Mn Zn, C2/m, ×16, 13.60, +15.1
Cu Zn Zn Mn Pt Cu Co Co, C2, ×32, 13.58, +13.4
Cu Co Zn Mn Pt Zn Co Cu, I4/m, ×8, 13.61, +16.5
Cu Co Pt Zn Zn Co Cu Mn, C2, ×32, 13.60, +15.0
Pt Cu Zn Co Cu Zn Co Mn, C2, ×32, 13.58, +14.0
Mn Co Zn Co Cu Pt Cu Zn, C2, ×32, 13.61, +16.2
Co Pt Zn Cu Cu Zn Mn Co, I4/m, ×8, 13.58, +12.8
Mn Co Zn Cu Co Cu Pt Zn, C2, ×32, 13.62, +16.5
Zn Cu Zn Co Pt Co Cu Mn, C2, ×32, 13.61, +16.0
Zn Co Cu Mn Co Pt Zn Cu, C2, ×32, 13.65, +15.9
Co Co Zn Zn Mn Cu Pt Cu, C2, ×32, 13.61, +15.6
Cu Pt Zn Mn Co Co Cu Zn, C2, ×32, 13.59, +16.0
Zn Cu Co Co Cu Zn Pt Mn, C2, ×32, 13.63, +15.7
Cu Pt Zn Cu Mn Zn Co Co, C2, ×32, 13.58, +15.9
Co Zn Zn Mn Pt Co Cu Cu, C2, ×32, 13.60, +14.1
Co Co Zn Cu Pt Zn Cu Mn, C2, ×32, 13.64, +14.5
Zn Co Zn Co Pt Cu Cu Mn, C2, ×32, 13.61, +15.3
Cu Co Pt Zn Zn Cu Co Mn, C2/m, ×16, 13.61, +14.3
Cu Mn Cu Co Zn Zn Pt Co, C2, ×32, 13.57, +13.7
Co Zn Zn Cu Co Mn Pt Cu, C2, ×32, 13.60, +16.4
Zn Co Mn Pt Zn Cu Co Cu, C2, ×32, 13.61, +16.0
Zn Co Pt Cu Cu Mn Zn Co, C2, ×32, 13.60, +13.6

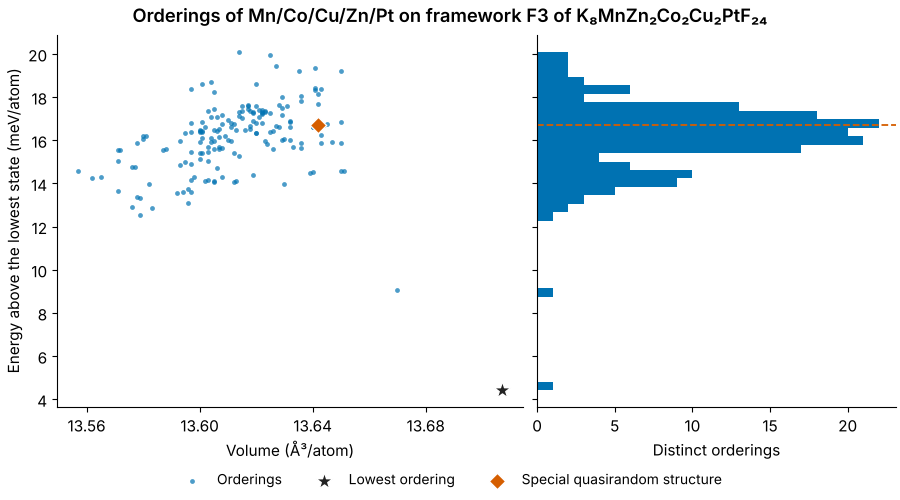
The 171 distinct orderings of Mn/Co/Cu/Zn/Pt in the 40-atom cell of framework F3 lie from +4.4 to +20.1 meV/atom once relaxed. The special quasirandom structure lies at +16.7. The mean over all arrangements is +16.1.
